# Growing a film: the amorphous limit and substrates: Ba5Eu2Se4O16, polymorph S1

The nominal charges in Ba5Eu2Se4O16 are Ba +2, Eu +3, Se +4 and O -2.

Five copies of S1, of 108 atoms each, were melted in the learned potential at 3200 K, which is superheated and no melting point, and held there for 8 ps. Each liquid was relaxed as it stood, and also cooled from 2400 to 640 K at 55 K/ps and then relaxed.

To melt it, the crystal was expanded and heated in steps. The slowest element's mean square displacement in each step, as the median of the five, and then in each held liquid over its second half:
```
1200 K  0.25 Å²
1600 K  0.34 Å²
2000 K  0.57 Å²
2500 K  1.20 Å²
3200 K  7.97 Å²
in the liquids: 12.7 10.8 12.2 11.9 14.5 Å²
```

Energies in meV/atom at 0 K. Strongest Bragg peak (S1 has 0.58; above 0.5 not counted as a glass). Share of the nominal anions bonded to another one.
```
melt  quench   E - E(S1)  V/V(S1)  Bragg peak  paired anions
   1  at once     +165.2     1.10        0.13           0.03
   2  at once     +133.8     1.05        0.11           0.03
   3  at once     +151.4     1.11        0.17           0.03
   4  at once     +162.6     1.05        0.14           0.05
   5  at once     +159.9     1.11        0.12           0.00
   1  cooled      +100.3     1.07        0.14           0.03
   2  cooled       +85.4     1.10        0.15           0.00
   3  cooled       +96.5     1.13        0.14           0.00
   4  cooled      +100.3     1.12        0.18           0.03
   5  cooled      +104.0     1.06        0.20           0.00
at once: 5 glasses, lowest +133.8, mean +154.6, standard deviation 12.7
cooled: 5 glasses, lowest +85.4, mean +97.3, standard deviation 7.2
```

The samples are small and were cooled in picoseconds, so a real amorphous film would lie lower, and the limit is an upper bound. The standard deviation is between melts, and leaves out the error of the potential. Only lattices were compared, with nothing calculated of the interface or of reactions at it. Matches in large cells often arise by chance.

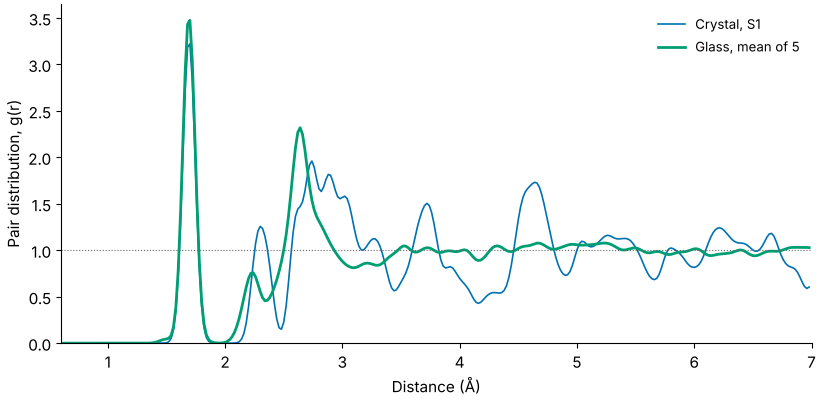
The pair distribution of all atoms in S1 and in the cooled glasses, broadened by 0.05 Å.

Each close polymorph's matches follow. Planes are indexed in the conventional cell on the first line, and a positive strain stretches the film.

```
S1: P2_1, a b c 8.883 9.145 12.318, angles 90.0 108.2 90.0, from DFT
substrate  face        film plane  cells, film:substrate  area (Å²)  film's strains (%)
Ge         (0 0 1)     (0 0 1)                       1:5       79.9  +0.64 -2.24
GaAs       (0 0 1)     (0 0 1)                       1:5       79.8  +0.56 -2.32
KTaO3      (0 0 1)     (0 0 1)                       1:5       79.3  +0.24 -2.64
LiF        (0 0 1)     (0 0 1)                      1:10       79.1  +0.11 -2.75
MgO        (0 0 1)     (0 0 1)                       1:9       78.9  -0.02 -2.88
MgF2       (1 1 0)     (1 0 -1)                      1:6      118.1  +2.00 -0.60
substrates that match: 6 of 29
```

```
S2: P2_1, a b c 8.858 9.124 12.535, angles 90.0 108.8 90.0, from DFT
substrate  face        film plane  cells, film:substrate  area (Å²)  film's strains (%)
Ge         (0 0 1)     (0 0 1)                       1:5       79.9  +0.92 -2.02
GaAs       (0 0 1)     (0 0 1)                       1:5       79.8  +0.84 -2.10
KTaO3      (0 0 1)     (0 0 1)                       1:5       79.3  +0.51 -2.42
LiF        (0 0 1)     (0 0 1)                      1:10       79.1  +0.39 -2.54
MgO        (0 0 1)     (0 0 1)                       1:9       78.9  +0.26 -2.67
MgF2       (1 1 0)     (1 0 -1)                      1:6      118.1  +1.51 -0.38
substrates that match: 7 of 29, the first 6 shown
```

```
S5: P1, a b c 8.884 9.093 12.580, angles 90.0 70.4 90.0, from DFT
substrate  face        film plane  cells, film:substrate  area (Å²)  film's strains (%)
Ge         (0 0 1)     (0 0 1)                       1:5       79.9  +0.63 -1.68
GaAs       (0 0 1)     (0 0 1)                       1:5       79.8  +0.55 -1.77
KTaO3      (0 0 1)     (0 0 1)                       1:5       79.3  +0.22 -2.08
LiF        (0 0 1)     (0 0 1)                      1:10       79.1  +0.10 -2.20
MgO        (0 0 1)     (0 0 1)                       1:9       78.9  -0.03 -2.33
MgF2       (1 1 0)     (1 0 1)                       1:6      118.1  +2.06 -0.04
substrates that match: 7 of 29, the first 6 shown
```

```
S11: P-1, a b c 8.902 9.065 11.800, angles 90.1 91.6 90.1, from DFT
substrate  face        film plane  cells, film:substrate  area (Å²)  film's strains (%)
Ge         (0 0 1)     (0 0 1)                       1:5       79.9  +0.43 -1.38
GaAs       (0 0 1)     (0 0 1)                       1:5       79.8  +0.35 -1.47
KTaO3      (0 0 1)     (0 0 1)                       1:5       79.3  +0.03 -1.78
LiF        (0 0 1)     (0 0 1)                      1:10       79.1  -0.09 -1.90
MgO        (0 0 1)     (0 0 1)                       1:9       78.9  -0.23 -2.03
KCl        (0 0 1)     (0 0 1)                       1:4       77.6  -1.02 -2.81
substrates that match: 8 of 29, the first 6 shown
```

```
S7: P1, a b c 8.882 9.085 12.484, angles 91.2 109.2 90.1, from DFT
substrate  face        film plane  cells, film:substrate  area (Å²)  film's strains (%)
Ge         (0 0 1)     (0 0 1)                       1:5       79.9  +0.66 -1.60
GaAs       (0 0 1)     (0 0 1)                       1:5       79.8  +0.57 -1.68
KTaO3      (0 0 1)     (0 0 1)                       1:5       79.3  +0.25 -2.00
LiF        (0 0 1)     (0 0 1)                      1:10       79.1  +0.13 -2.12
MgO        (0 0 1)     (0 0 1)                       1:9       78.9  -0.01 -2.25
MgF2       (1 1 0)     (1 0 -1)                      1:6      118.1  +2.71 -0.41
substrates that match: 7 of 29, the first 6 shown
```

```
S4: Cc, a b c 8.885 23.679 9.085, angles 90.0 90.0 90.0, from DFT
substrate  face        film plane  cells, film:substrate  area (Å²)  film's strains (%)
Ge         (0 0 1)     (0 1 0)                       1:5       79.9  +0.61 -1.60
GaAs       (0 0 1)     (0 1 0)                       1:5       79.8  +0.53 -1.68
KTaO3      (0 0 1)     (0 1 0)                       1:5       79.3  +0.21 -2.00
LiF        (0 0 1)     (0 1 0)                      1:10       79.1  +0.09 -2.12
MgO        (0 0 1)     (0 1 0)                       1:9       78.9  -0.05 -2.25
TiO2       (1 1 0)     (1 1 0)                       1:6      114.8  +2.50 -2.55
substrates that match: 7 of 29, the first 6 shown
```

```
S3: P-1, a b c 8.906 9.101 11.708, angles 86.8 87.2 89.6, from DFT
substrate  face        film plane  cells, film:substrate  area (Å²)  film's strains (%)
Ge         (0 0 1)     (0 0 1)                       1:5       79.9  +0.43 -1.82
GaAs       (0 0 1)     (0 0 1)                       1:5       79.8  +0.34 -1.90
KTaO3      (0 0 1)     (0 0 1)                       1:5       79.3  +0.02 -2.22
LiF        (0 0 1)     (0 0 1)                      1:10       79.1  -0.10 -2.33
MgO        (0 0 1)     (0 0 1)                       1:9       78.9  -0.23 -2.46
Cu         (1 1 1)     (0 0 1)                      1:15       82.4  +2.76 -1.13
substrates that match: 8 of 29, the first 6 shown
```

```
S6: P2, a b c 8.901 9.086 11.684, angles 90.0 92.6 90.0, from DFT
substrate  face        film plane  cells, film:substrate  area (Å²)  film's strains (%)
Ge         (0 0 1)     (0 0 1)                       1:5       79.9  +0.44 -1.61
GaAs       (0 0 1)     (0 0 1)                       1:5       79.8  +0.35 -1.69
KTaO3      (0 0 1)     (0 0 1)                       1:5       79.3  +0.03 -2.00
LiF        (0 0 1)     (0 0 1)                      1:10       79.1  -0.09 -2.12
MgO        (0 0 1)     (0 0 1)                       1:9       78.9  -0.23 -2.25
TiO2       (0 0 1)     (0 0 1)                       1:4       84.0  +2.97 +0.88
substrates that match: 7 of 29, the first 6 shown
```

```
S8: P1, a b c 8.904 9.085 11.797, angles 88.6 87.7 89.8, from DFT
substrate  face        film plane  cells, film:substrate  area (Å²)  film's strains (%)
Ge         (0 0 1)     (0 0 1)                       1:5       79.9  +0.42 -1.60
GaAs       (0 0 1)     (0 0 1)                       1:5       79.8  +0.34 -1.69
KTaO3      (0 0 1)     (0 0 1)                       1:5       79.3  +0.02 -2.00
LiF        (0 0 1)     (0 0 1)                      1:10       79.1  -0.11 -2.12
MgO        (0 0 1)     (0 0 1)                       1:9       78.9  -0.24 -2.25
TiO2       (0 0 1)     (0 0 1)                       1:4       84.0  +2.96 +0.88
substrates that match: 8 of 29, the first 6 shown
```

Those substrates' conventional cells, in Å, as relaxed in r²SCAN+rVV10:
```
Ge       Fd-3m     5.654 5.654 5.654
GaAs     F-43m     5.649 5.649 5.649
KTaO3    Pm-3m     3.982 3.982 3.982
LiF      Fm-3m     3.977 3.977 3.977
MgO      Fm-3m     4.187 4.187 4.187
MgF2     P4_2/mnm  4.595 4.595 3.030
KCl      Fm-3m     6.230 6.230 6.230
TiO2     P4_2/mnm  4.583 4.583 2.951
Cu       Fm-3m     3.561 3.561 3.561
```
